# The vibrations of Mn2NiHgO6

The nominal charges in Mn2NiHgO6 are Mn +4, Ni +2, Hg +2 and O -2. These are the harmonic vibrations of its low states, in a learned interatomic potential.

## S1, at 0.0 meV/atom

Harmonic phonons, in a supercell of 60 atoms: the mean frequency is 11.21 THz and the highest 20.78 THz.
At Γ, in THz: 0.00 0.00 0.00 2.01 2.16 2.16 3.01 3.01 3.66 4.10 4.10 5.57 6.02 6.31 6.31 7.06 7.30 7.30 8.15 8.36 8.45 8.45 8.84 8.84 10.62 10.62 11.06 11.07 11.19 11.51 11.65 11.83 11.83 11.83 11.84 11.84 14.17 14.17 14.31 14.31 15.05 15.05 15.29 15.40 15.40 15.53 16.62 16.62 17.13 17.13 17.51 17.98 17.98 18.48 18.48 18.78 18.85 19.77 19.87 20.72
At the few wave vectors tested for instability, no mode lies below 0.3i THz.
The zero-point energy is 69.5 meV/atom. The vibrational free energy is 43.3 meV/atom at 300 K and -158.5 at 900 K, with entropies of 2.24 and 5.15 k per atom.

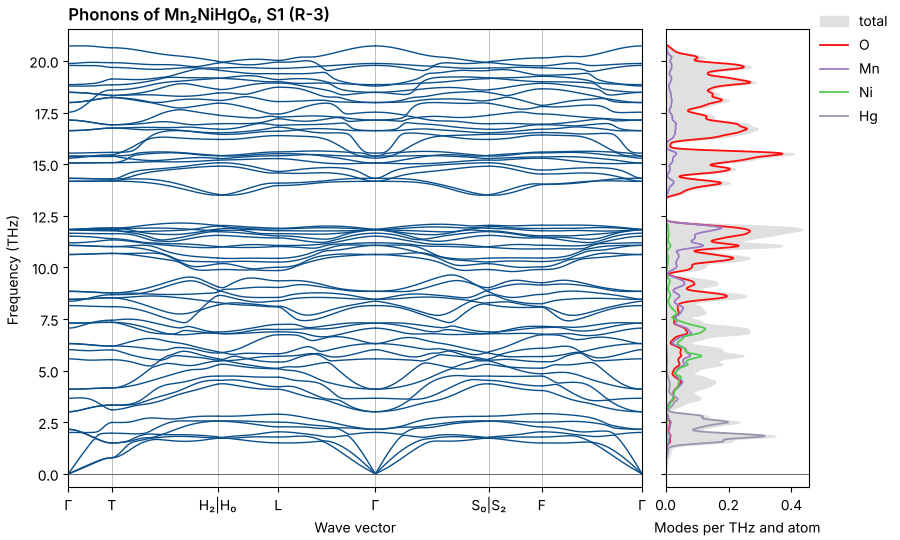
The phonon dispersion of S1, the lowest state, and its density of states by element, from finite displacements in a supercell of 640 atoms in the learned potential, with no splitting of longitudinal and transverse optical modes at Γ. No branch is imaginary. The top tenth of the frequency range, which ends near 20.7 THz, is 91% O by kinetic energy, and the lowest 15% of the modes are 63% Hg.

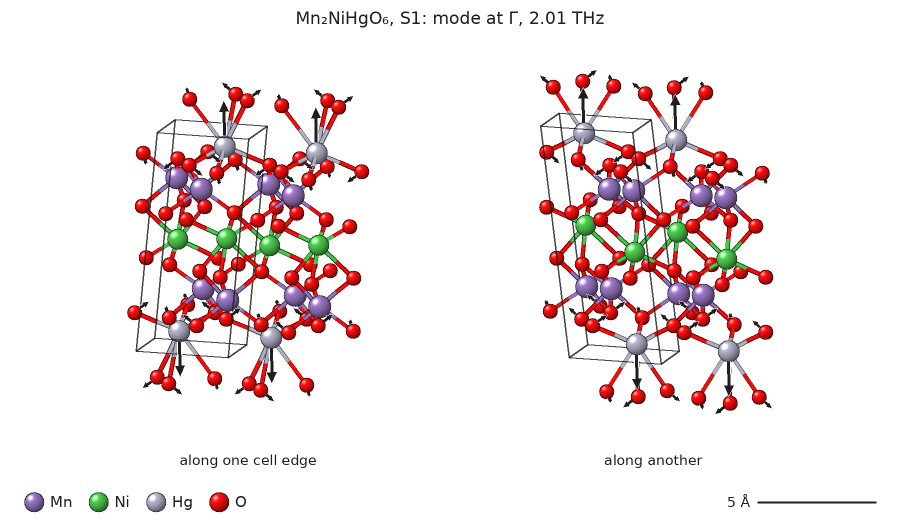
The lowest optical mode at Γ, in S1: 2.01 THz (67 cm⁻¹). By kinetic energy it is 97% Hg. The arrows give the atoms' displacements, much enlarged and seen along two edges of the cell. Those under 15% of the largest are left out.

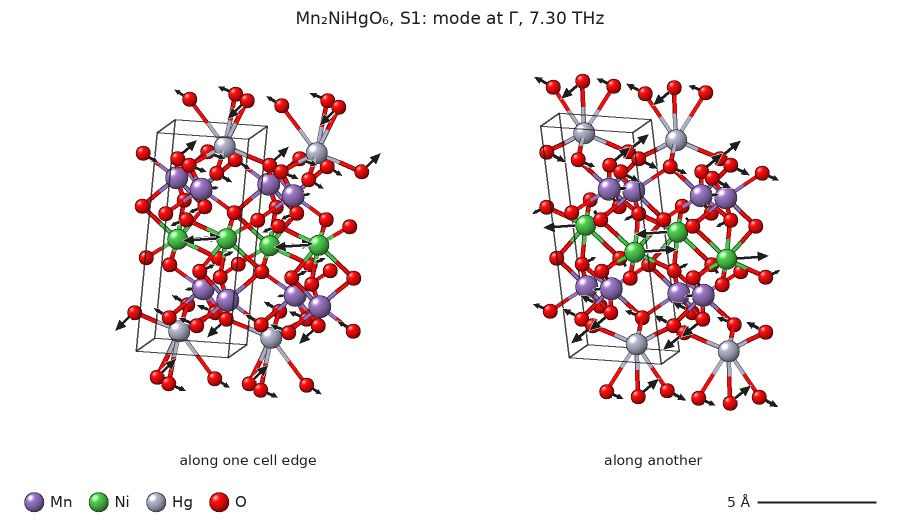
The mode at Γ in which Ni carries most of the motion, in S1: 7.30 THz (243 cm⁻¹). By kinetic energy it is 77% Ni and 17% O. The arrows give the atoms' displacements, much enlarged and seen along two edges of the cell. Those under 15% of the largest are left out.

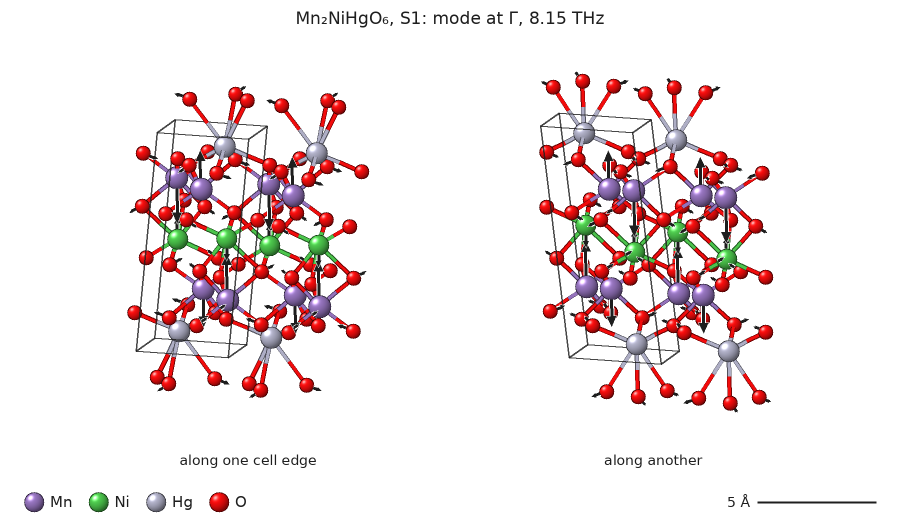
The mode at Γ in which Mn carries most of the motion, in S1: 8.15 THz (272 cm⁻¹). By kinetic energy it is 87% Mn. The arrows give the atoms' displacements, much enlarged and seen along two edges of the cell. Those under 15% of the largest are left out.

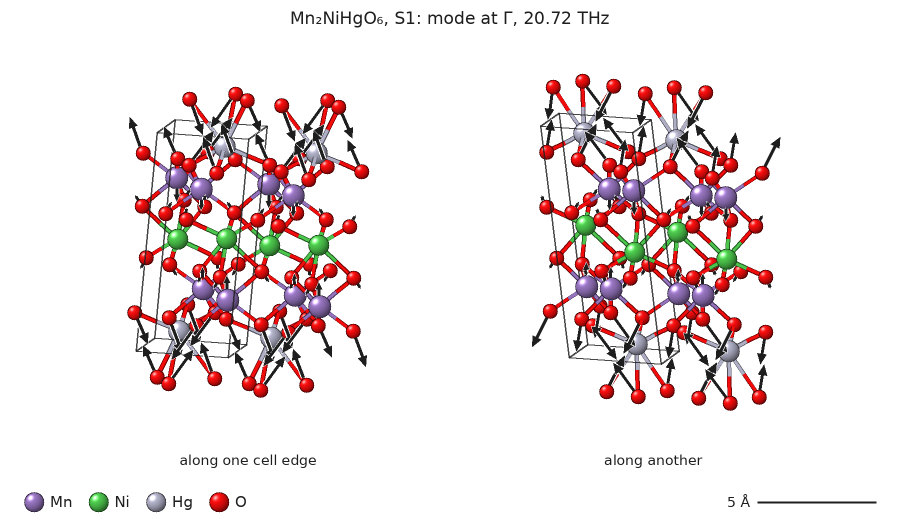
The highest mode at Γ, in S1: 20.72 THz (691 cm⁻¹). By kinetic energy it is 79% O and 21% Mn. The arrows give the atoms' displacements, much enlarged and seen along two edges of the cell. Those under 15% of the largest are left out.

## S2, at +0.5 meV/atom

Harmonic phonons, in a supercell of 120 atoms: the mean frequency is 11.24 THz and the highest 20.79 THz.
At the few wave vectors tested for instability, no mode lies below 0.3i THz.
The zero-point energy is 69.8 meV/atom. The vibrational free energy is 43.7 meV/atom at 300 K and -157.3 at 900 K, with entropies of 2.22 and 5.14 k per atom.

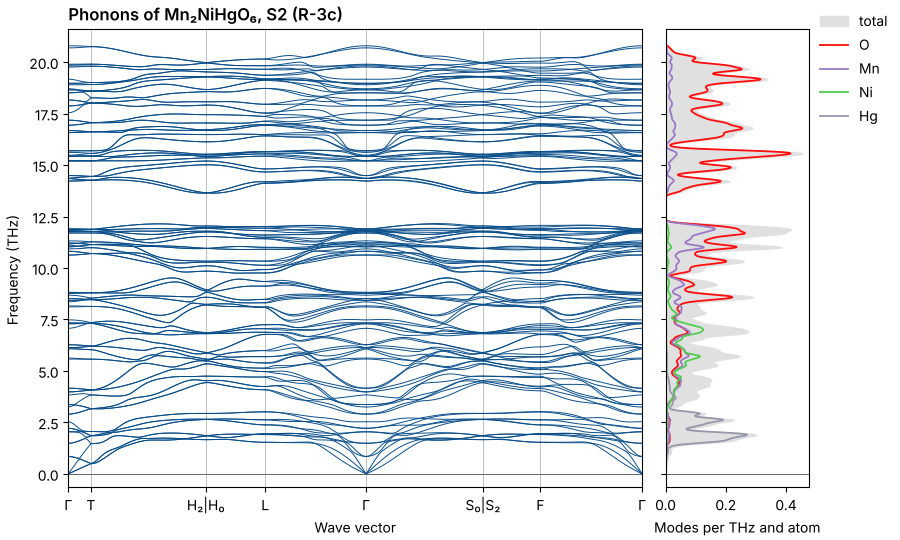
The phonon dispersion of S2, at +0.5 meV/atom, and its density of states by element, from finite displacements in a supercell of 1280 atoms in the learned potential, with no splitting of longitudinal and transverse optical modes at Γ. No branch is imaginary. The top tenth of the frequency range, which ends near 20.8 THz, is 91% O by kinetic energy, and the lowest 15% of the modes are 63% Hg.

## S3, at +3.5 meV/atom

Harmonic phonons, in a supercell of 60 atoms: the mean frequency is 11.28 THz and the highest 21.24 THz.
At Γ, in THz: 0.00 0.00 0.00 1.50 1.89 2.56 2.57 3.09 3.63 4.23 4.61 4.63 5.55 5.89 6.14 6.85 6.90 7.52 7.56 7.75 8.20 8.94 8.98 9.09 9.99 10.80 11.15 11.22 11.66 12.00 12.13 12.49 12.93 13.27 13.51 13.71 14.10 14.43 14.50 14.69 14.85 15.03 15.25 15.39 15.45 15.77 15.92 16.44 16.60 16.77 17.38 17.65 18.14 18.17 18.60 19.25 19.41 19.95 20.38 21.17
This small supercell only interpolates most wave vectors, so imaginary modes in it are weak evidence of instability. They came out at q = (0, 0.333, 0.333), 0.69i THz; q = (0, 0.5, 0.5), 0.66i THz.
The zero-point energy is 70.0 meV/atom. The vibrational free energy is 42.6 meV/atom at 300 K and -161.0 at 900 K, with entropies of 2.28 and 5.19 k per atom.

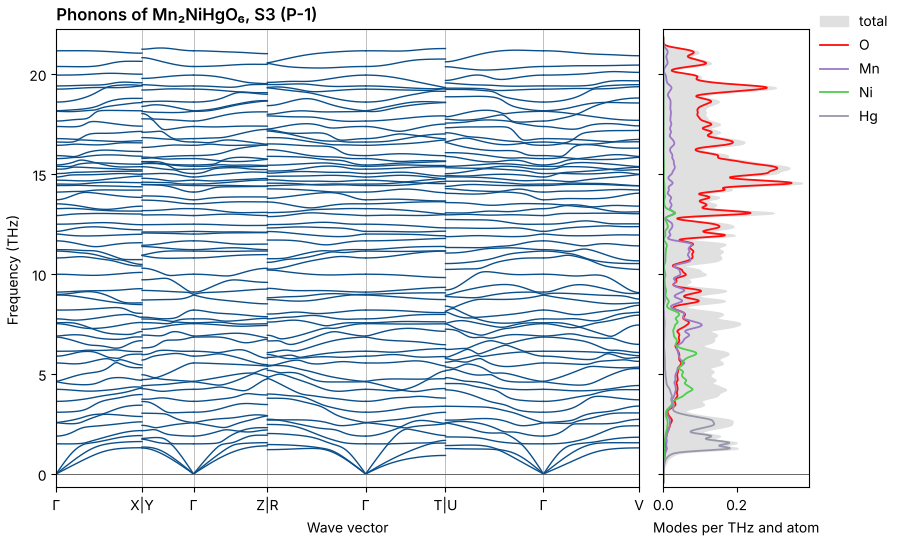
The phonon dispersion of S3, at +3.5 meV/atom, and its density of states by element, from finite displacements in a supercell of 640 atoms in the learned potential, with no splitting of longitudinal and transverse optical modes at Γ. No branch is imaginary. The search's smaller supercell had given 0.69i THz at q = (0, 0.333, 0.333), which this one doesn't bear out. The top tenth of the frequency range, which ends near 21.4 THz, is 91% O by kinetic energy, and the lowest 15% of the modes are 61% Hg.
